# Inelastic neutron scattering: Ce2Zn3Te4F6, polymorph S1

The nominal charges in Ce2Zn3Te4F6 are Ce +4, Zn +2, Te -2 and F -1.

The phonons here are calculated in the learned interatomic potential that was used for the structure search.

A neutron that creates a phonon loses that phonon's energy, so the scattering at each momentum transfer Q maps the spectrum. For one mode of angular frequency ω and eigenvector e, the strength is |Σ b·exp(−Q·U·Q/2)·(Q·e)/√m|²·(n + 1)·ħ/(2ω). Σ runs over the primitive cell's N atoms, b is the natural element's coherent scattering length in pymatgen's table, U the atom's mean square displacement, m its mass and n the mode's occupation. The dynamical matrix is taken at Q with the atoms' positions in its phases, so e already holds the phase factor through which the atoms interfere. S(Q, E) is the sum of the strengths in an energy bin, averaged over the directions of Q, and divided by N and by the bin's width. Modes under 0.1 THz are left out.

## Polymorph S1

The phonons are the learned potential's, from a supercell of 1860 atoms. In each of 40 shells of Q, 0.25 1/Å thick, 100 vectors were drawn at random. The table gives S(Q, E) in thousandths of fm² per meV and atom, averaged over ranges of Q in 1/Å. Empty rows are skipped. Below the optical modes the scattering comes from few of the vectors, and is the least sure. Warming fills the low modes, but its thermal factor also weakens every one-phonon line, so the warm spectrum can lie under the cold one at high energies.

| Energy (meV) | 20 K, Q 0 to 2 | 20 K, Q 2 to 4 | 20 K, Q 4 to 6 | 20 K, Q 6 to 8 | 20 K, Q 8 to 10 | 300 K, Q 2 to 10 |
| --- | --- | --- | --- | --- | --- | --- |
| 0.0 to 1.4 | 0.3 | 6.9 | 18.7 | 30.2 | 32.6 | 155.8 |
| 1.4 to 2.8 | 1.1 | 14.1 | 31.6 | 74.9 | 82.8 | 243.6 |
| 2.8 to 4.2 | 1.9 | 29.9 | 68.9 | 132.0 | 179.8 | 363.7 |
| 4.2 to 5.6 | 3.0 | 44.7 | 115.7 | 201.4 | 289.2 | 454.1 |
| 5.6 to 7.0 | 2.5 | 46.6 | 114.5 | 196.3 | 302.4 | 392.1 |
| 7.0 to 8.5 | 1.9 | 38.2 | 95.4 | 169.2 | 251.0 | 285.3 |
| 8.5 to 9.9 | 1.3 | 22.7 | 56.7 | 97.8 | 148.4 | 148.3 |
| 9.9 to 11.3 | 1.0 | 14.1 | 37.7 | 61.4 | 95.2 | 85.5 |
| 11.3 to 12.7 | 1.0 | 15.0 | 35.9 | 61.1 | 95.5 | 78.5 |
| 12.7 to 14.1 | 1.2 | 15.1 | 36.6 | 61.9 | 98.5 | 74.1 |
| 14.1 to 15.5 | 1.7 | 18.3 | 45.1 | 79.8 | 118.3 | 82.2 |
| 15.5 to 16.9 | 1.8 | 16.4 | 40.3 | 71.6 | 104.7 | 67.5 |
| 16.9 to 18.3 | 2.0 | 17.3 | 42.8 | 75.4 | 107.9 | 67.9 |
| 18.3 to 19.7 | 2.2 | 17.0 | 42.2 | 73.4 | 109.1 | 63.0 |
| 19.7 to 21.1 | 1.5 | 13.1 | 33.1 | 56.9 | 86.7 | 48.6 |
| 21.1 to 22.5 | 3.2 | 20.3 | 53.4 | 99.2 | 151.1 | 76.3 |
| 22.5 to 23.9 | 3.0 | 21.3 | 55.3 | 100.4 | 149.4 | 76.9 |
| 23.9 to 25.4 | 1.2 | 14.7 | 35.8 | 65.6 | 92.7 | 51.9 |
| 25.4 to 26.8 | 2.8 | 20.5 | 54.5 | 96.6 | 140.8 | 71.0 |
| 26.8 to 28.2 | 1.6 | 16.3 | 43.7 | 76.5 | 109.4 | 56.9 |
| 28.2 to 29.6 | 1.5 | 18.1 | 42.7 | 73.1 | 110.2 | 56.7 |
| 29.6 to 31.0 | 1.5 | 14.6 | 38.3 | 67.2 | 93.4 | 48.1 |
| 31.0 to 32.4 | 1.7 | 16.3 | 44.2 | 75.0 | 106.2 | 53.6 |
| 32.4 to 33.8 | 1.9 | 18.1 | 45.5 | 79.0 | 117.5 | 56.8 |
| 33.8 to 35.2 | 1.9 | 11.8 | 31.1 | 54.0 | 73.4 | 36.6 |
| 35.2 to 36.6 | 2.9 | 16.0 | 41.6 | 73.9 | 102.0 | 49.2 |
| 36.6 to 38.0 | 2.2 | 10.7 | 26.2 | 49.9 | 72.0 | 32.9 |
| 38.0 to 39.4 | 2.7 | 10.6 | 29.4 | 54.9 | 79.0 | 35.5 |
| 39.4 to 40.8 | 2.4 | 10.4 | 27.6 | 48.6 | 74.9 | 32.3 |
| 40.8 to 42.3 | 2.3 | 9.2 | 24.2 | 43.7 | 64.8 | 28.5 |
| 42.3 to 43.7 | 1.7 | 6.2 | 17.8 | 33.2 | 50.7 | 20.8 |
| 43.7 to 45.1 | 1.4 | 4.7 | 13.7 | 24.6 | 35.0 | 14.8 |
| 45.1 to 46.5 | 0.4 | 1.5 | 4.0 | 7.9 | 10.6 | 4.4 |
| 46.5 to 47.9 | 0.4 | 1.7 | 4.1 | 7.1 | 10.8 | 4.2 |
| 47.9 to 49.3 | 0.5 | 2.2 | 5.2 | 10.2 | 13.2 | 5.7 |
| 49.3 to 50.7 | 1.1 | 4.1 | 10.6 | 19.1 | 32.4 | 12.2 |
| 50.7 to 52.1 | 1.4 | 5.4 | 13.2 | 24.8 | 37.6 | 15.0 |
| 52.1 to 53.5 | 1.2 | 4.9 | 10.4 | 20.1 | 28.9 | 12.1 |
| 53.5 to 54.9 | 0.2 | 0.5 | 1.1 | 2.6 | 2.6 | 1.3 |

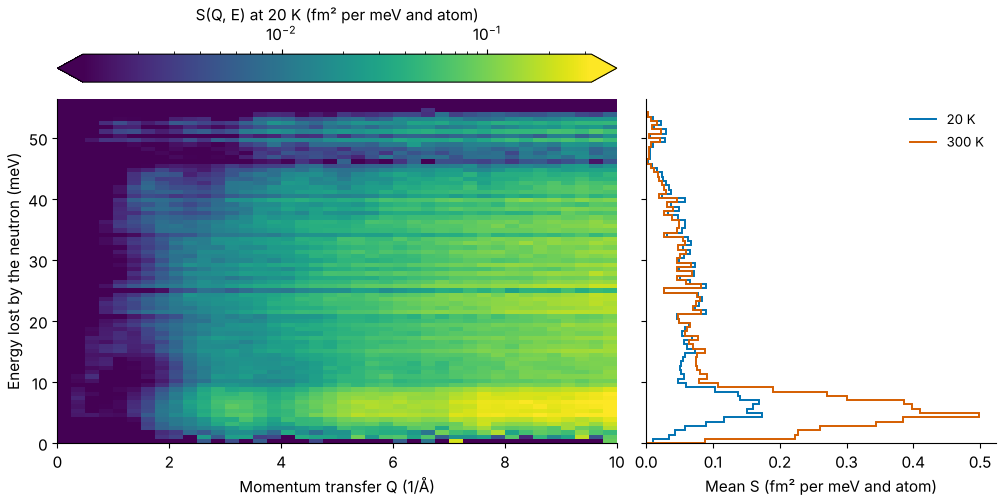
The coherent one-phonon scattering by a powder of S1 at 20 K (left, on a logarithmic scale), and its mean over Q from 2 to 10 1/Å at two temperatures (right). The speckle comes from sampling 100 vectors in each shell of Q.

These are the peaks of the mean spectrum at 20 K. A peak is a bin, 0.70 meV wide, that stands over three combined standard errors above the dip between it and any higher one. The search starts after the first bin that lies wholly above 0.1 THz, and at most the ten highest are listed.

| Energy (meV) | THz | S (fm² per meV and atom) | Standard error of S over ten batches of directions |
| --- | --- | --- | --- |
| 4.6 | 1.11 | 0.1740 | ±0.0025 |
| 6.7 | 1.62 | 0.1695 | ±0.0016 |
| 15.1 | 3.66 | 0.0724 | ±0.0015 |
| 17.3 | 4.17 | 0.0680 | ±0.0009 |
| 21.5 | 5.19 | 0.0888 | ±0.0006 |
| 23.6 | 5.70 | 0.0839 | ±0.0013 |
| 25.7 | 6.22 | 0.0899 | ±0.0012 |
| 27.8 | 6.73 | 0.0722 | ±0.0015 |
| 29.2 | 7.07 | 0.0725 | ±0.0013 |
| 32.7 | 7.92 | 0.0671 | ±0.0013 |

## Limits

The bars cover the sampling alone. Incoherent scattering, absorption, scattering by several phonons and the modes' widths are left out, as is which Q and E an instrument can reach. No separate long-range electric term is added to the phonons, so the splitting of longitudinal from transverse optical modes is missing at Γ and rough near it. The potential has no spins, and magnetic scattering is left out.
